# The statistical mechanics of CsPoF3

The nominal charges in CsPoF3 are Cs +1, Po +2 and F -1. This works out the orderings within each of its polymorphs, which polymorph is lowest at each temperature, and whether it would split into other compounds. These energies come from the open learned potential PET-MAD (pet-mad-s v1.6.0), an open potential that learned r²SCAN, not from DFT, and are for static structures at zero pressure. Heights are in meV per atom above the lowest state that the search found. A structure is given by its space group, its conventional cell in Å and degrees, and one atom of each site, with its Wyckoff position and fractional coordinates. Wave vectors and meshes refer to the primitive cell that was calculated, which isn't always the one printed. An atom's neighbours are those within 1.2 times the distance of its nearest, with each distance scaled by the two atoms' covalent radii, and any within the sum of those radii.

## Exchanges

The energy in eV to exchange two atoms and relax, from the cheapest to the dearest exchange tried:
In S1, in a cell of 40 atoms: Cs with Po, 0.51 to 3.75.
In S2, in a cell of 40 atoms: Cs with Po, 1.79 to 5.61.
In S3, in a cell of 40 atoms: Cs with Po, 0.72 to 5.10.
In S4, in a cell of 40 atoms: Cs with Po, 1.44 to 3.31.
In S5, in a cell of 40 atoms: Cs with Po, 0.14 to 4.30.
In S6, in a cell of 40 atoms: Cs with Po, 0.89 to 3.19.
In S7, in a cell of 40 atoms: Cs with Po, 0.09 to 3.11.
In S8, in a cell of 40 atoms: Cs with Po, 1.28 to 4.46.
In S9, in a cell of 40 atoms: Cs with Po, 1.02 to 4.63.
In S10, in a cell of 40 atoms: Cs with Po, 0.98 to 6.23.
In S12, in a cell of 60 atoms: Cs with Po, 1.25 to 5.61.
In S13, in a cell of 40 atoms: Cs with Po, 0.58 to 5.52.

## Competing phases

59 phases of these elements were relaxed in the same potential. They are known or predicted structures, some with an element swapped. The lowest mixture of them with the composition CsPoF3, by shares of the atoms, with formation energies in eV per atom:
0.1000 of Po (C2), 0.0000
0.9000 of Cs2PoF6 (P1), -2.6721
The mixture's formation energy is -2.4049 and that of the lowest state of CsPoF3 is -2.3688 eV per atom, so the crystal lies 36.1 meV/atom above the mixture at 0 K, without zero-point energy. At 0 K in this potential, CsPoF3 is unstable against decomposition into Po and Cs2PoF6. A competing phase that the list lacks would raise that height.

Other phases, with the space group that each started in, its formation energy in eV per atom and its height in meV per atom above that mixture's plane, which isn't unique, as the mixture has fewer phases than elements:
Cs3PoF7 (Cm) -2.715, 0
Po (C2/m) 0.000, 0
Po (Pm-3m) 0.011, +11
Po (R-3m) 0.013, +13
Cs3PoF7 (P4/mbm) -2.683, +32
CsF (Fm-3m) -2.848, +60
CsPoF5 (P21/c) -2.541, +64
Cs3Po22 (I4/m) -0.240, +86
Cs2Po13 (Pbcm) -0.265, +96
CsPo6 (C2/c) -0.289, +99
CsF (Pm-3m) -2.783, +126
CsPo5 (Cmmm) -0.325, +127
CsPo4 (P21/c) -0.414, +129
CsPo4 (I4/mmm) -0.405, +138
Cs3PoF8 (I-42m) -2.604, +143
Cs2Po5 (C2/m) -0.622, +153
Cs2Po5 (Cmcm) -0.621, +154
CsPo3 (P-1) -0.492, +186
Cs2PoF7 (C2/c) -2.521, +194
Cs2Po5 (P212121) -0.576, +199
Cs2Po3 (Pnma) -0.827, +258
Cs2Po3 (Cmc21) -0.809, +276
Po4F15 (R-3c) -2.172, +278
Cs2Po3 (Fmmm) -0.804, +281
Cs3Po5 (Fdd2) -0.733, +284
PoF4 (P212121) -2.177, +306
CsPoF6 (R-3m) -2.342, +326
Cs6F5 (C2/m) -2.562, +328
PoF4 (I41/amd) -2.155, +329
Cs3PoF (Pnma) -1.854, +395
CsPo (P63/mmc) -0.950, +406
CsPo (Pbam) -0.929, +427
CsPo (P63/mmc) -0.896, +460
Cs3F4 (I4/mmm) -2.374, +562
Cs3Po2 (C2/c) -1.034, +593
Cs5Po3 (I4/m) -1.086, +609
Cs2Po (Fm-3m) -1.133, +676
Cs2Po (Pnma) -1.116, +692
Cs2Po (P63/mmc) -1.099, +710
PoF6 (R-3) -1.809, +852
PoF6 (Pnma) -1.807, +853
PoF6 (C2/m) -1.805, +855
CsF2 (I4/mmm) -1.826, +1148
CsF3 (Pnma) -1.571, +1435
CsF3 (P212121) -1.563, +1443
CsF3 (P21) -1.563, +1443
CsF3 (P212121) -1.562, +1444
CsF4 (P21/c) -1.245, +1780
CsF5 (P21/m) -1.026, +2013
Cs (Im-3m) 0.000, +2712
Cs (P63/mmc) 0.001, +2714
Cs (Pbcm) 0.001, +2713
F2 (C2/c) 0.000, +3104
F2 (C2/m) 0.002, +3106
F2 (Cmce) 0.003, +3107

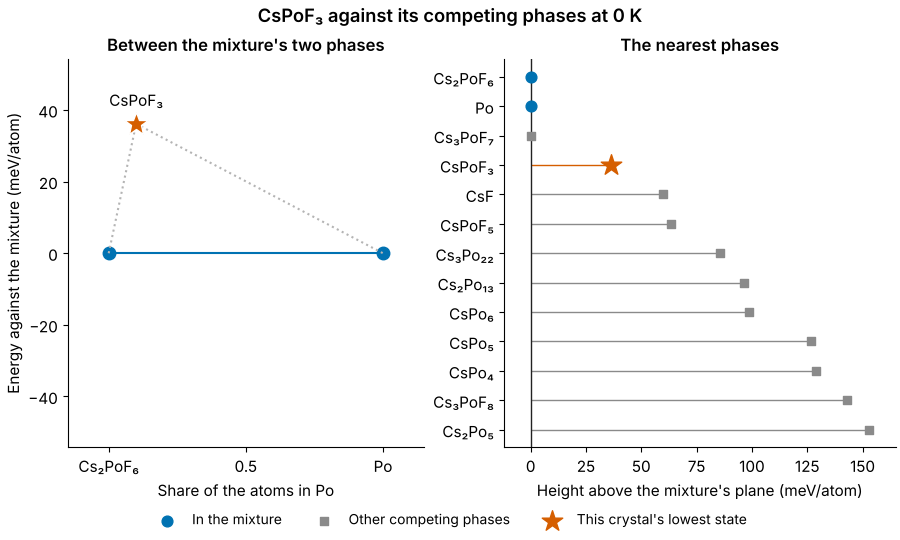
At 0 K the lowest state of CsPoF3 lies 36.1 meV/atom above the lowest mixture of the competing phases that were tried, which by shares of the atoms is 90% Cs2PoF6 and 10% Po. On the right, the lowest form of each nearby phase is set against a plane through the mixture's energies. With fewer phases than elements that plane isn't unique, so the other phases' heights depend on its choice.

## The polymorphs against temperature

A polymorph is one ordered structure, or one framework with all its orderings, and states of nearly the same structure count as one. Its free energy is its static energy, with the free energy of its own orderings if it has any, plus harmonic vibrations, which for a framework are interpolated between those of up to three orderings. The symmetry copies of a framework's lowest ordering don't count as entropy in it. Polymorphs don't mix: at each temperature the crystal takes the one of lowest free energy. The harmonic estimate flatters floppy frameworks, above all when hot, and knows nothing of melting. Orderings are worked out for only a few frameworks at most, so any other polymorph has no entropy of mixing, and its free energy is an upper bound.

The polymorphs in order of free energy at 300 K, with the space group (at a tolerance of its own, so it can differ from the other tables') and the volume in Å³/atom of the lowest state, and the energy in meV per atom above the products: static, and then the free energy at 100, 300, 600 and 900 K:
S5, P1, 25.73: +36.9; +48.3, +50.9, +54.8, +58.7
S7, P1, 25.51: +37.0; +48.7, +51.7, +56.3, +60.9
S3, P1, 25.94: +36.5; +48.7, +52.1, +57.3, +62.6
S8, P1, 25.72: +37.9; +50.0, +52.9, +57.5, +62.1
S6, P1, 25.91: +36.9; +49.5, +52.9, +58.4, +63.9
S1, P1, 26.13: +36.1; +49.4, +53.9, +61.1, +68.3
S4, P1, 25.86: +36.6; +49.8, +53.9, +60.7, +67.5
S2, P1, 25.58: +36.2; +49.7, +54.4, +62.0, +69.7
S10, P1, 26.12: +38.1; +51.1, +55.4, +62.3, +69.2
S12, P1, 25.55: +38.8; +51.5, +55.6, +62.0, +68.4
S19, P1, 25.55: +40.9; +52.9, +55.7, +60.2, +64.8
S13, P1, 25.61: +38.9; +51.7, +56.0, +62.6, +69.3
S15, P1, 26.05: +39.0; +51.9, +56.0, +62.5, +69.0
S25, P1, 25.22: +42.2; +54.4, +57.3, +62.0, +66.8
S26, P1, 25.71: +43.5; +55.3, +58.2, +62.8, +67.4
S29, P1, 25.66: +44.2; +56.4, +59.4, +64.2, +69.0
S33, P1, 24.56: +46.4; +59.0, +63.1, +69.6, +76.1
S58, P1, 24.12: +51.2; +63.6, +66.2, +70.6, +75.1
S39, P1, 24.80: +48.5; +62.2, +68.6, +78.6, +88.5

Would CsPoF3 split into other compounds? At each temperature in K, its lowest polymorph, that polymorph's free energy in meV per atom above the products', so that it splits where this is positive, and the reaction:
0 (static): S1, +36.1; 2 CsPoF3 → Po + Cs2PoF6
100: S5, +48.3; 2 CsPoF3 → Cs2PoF6 + Po
200: S5, +49.5; 2 CsPoF3 → Cs2PoF6 + Po
300: S5, +50.9; 2 CsPoF3 → Cs2PoF6 + Po
450: S5, +52.9; 2 CsPoF3 → Cs2PoF6 + Po
600: S5, +54.8; 2 CsPoF3 → Cs2PoF6 + Po
750: S5, +56.8; 2 CsPoF3 → Cs2PoF6 + Po
900: S5, +58.7; 2 CsPoF3 → Cs2PoF6 + Po

In this potential, at 100, 200, 300, 450, 600, 750 and 900 K CsPoF3 is unstable, and would split into Cs2PoF6 and Po. The products are the lowest mixture of the competing phases at each temperature, as ordered harmonic solids or ideal gases at 1 bar. There are no liquids, so a temperature at which a gas appears is rough. They form no solid solutions, which flatters a hot crystal. Nothing here says how fast it would split. Among the products at 0 K, Po and Cs2PoF6 came from a known structure with an element swapped. Cs2PoF6 had over 1% of imaginary modes in a small supercell, which were counted as real, so the products' free energy is rough. At 300 K, the form of Po that is used had over 1% of imaginary modes in a small supercell, so the products' free energy is rough. The static heights are against Cs2PoF6 as it first relaxed. For the free energies and DFT it was relaxed further along an unstable phonon, and fell by 12.6 meV/atom. Against that form the lowest state's static height is +47.4 meV/atom, not +36.1.

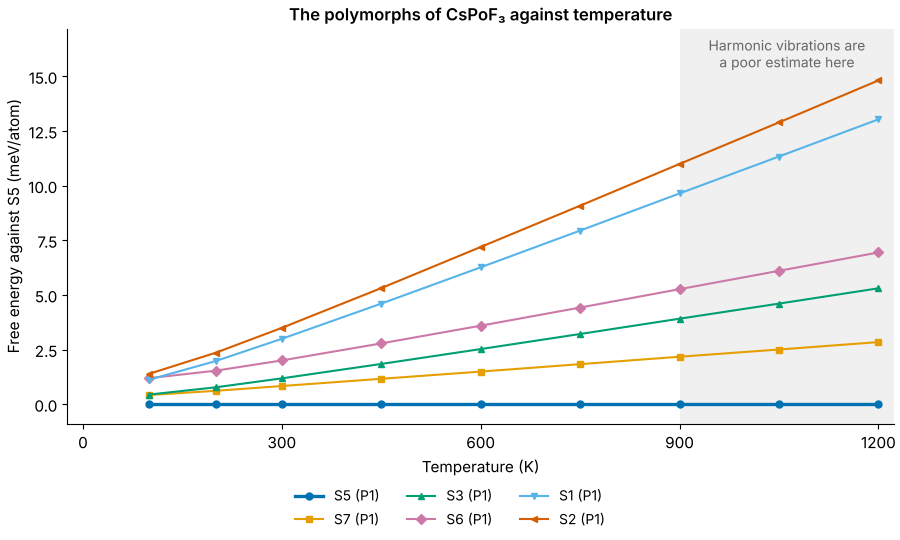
The free energies of the 6 polymorphs that come nearest to the lowest at some temperature up to 900 K, each with harmonic vibrations and any orderings of its own. The lowest is S5 from 100 to 900 K. The next is S7 at 300 K, 0.8 meV/atom higher, and S7 at 900 K, 2.2 meV/atom higher.

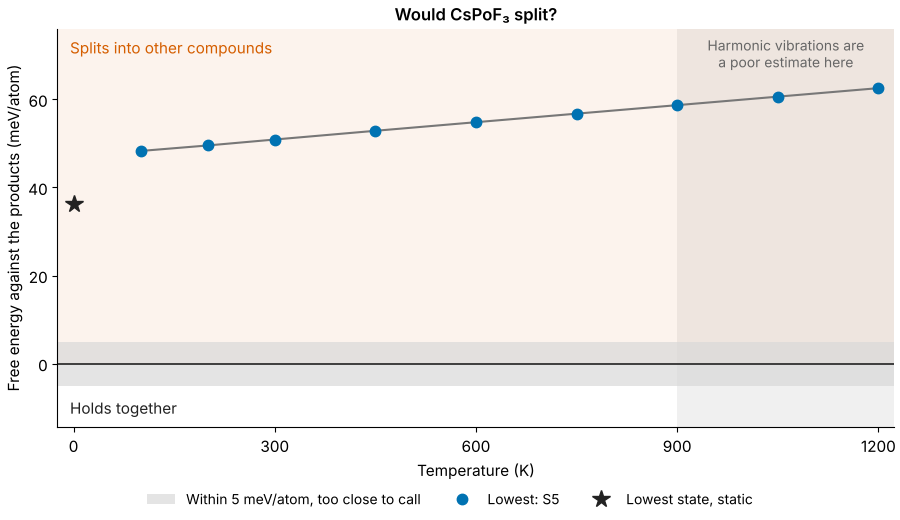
The free energy of the lowest polymorph against the lowest products at each temperature, in the learned potential with harmonic vibrations on both sides. It lies at +50.9 meV/atom at 300 K and +58.7 at 900 K. The products are Cs2PoF6 and Po at 300 K, and the same at 900 K. They form no solid solutions, and nothing is allowed to melt.
